# The Hubbard U: GdTc4Pt12, polymorph F1

GdTc4Pt12 is treated as an alloy, with no charges.

Semilocal functionals spread the electrons of a partly filled d or f shell too far, because each electron partly repels itself. DFT+U adds a penalty on fractional occupations of that shell, and its strength U has to come from somewhere. Here it is calculated in VASP 6.6.1 with r²SCAN.

The structure is state F1-1 of polymorph F1. These are its lattice vectors in Å, and its atoms with their fractional coordinates:

```
   0.0000   -3.8958    0.0000
  -8.1426    1.9479    0.0005
   0.0291    0.0000  -16.5244
1 Tc 0.9368 0.8736 0.5888
2 Tc 0.4175 0.8351 0.6888
3 Tc 0.5665 0.1330 0.6156
4 Tc 0.1397 0.2794 0.2722
5 Tc 0.1712 0.3424 0.6397
6 Tc 0.0076 0.0153 0.3504
7 Tc 0.3318 0.6635 0.5621
8 Tc 0.5357 0.0713 0.2523
9 Gd 0.5927 0.1855 0.0019
10 Gd 0.3537 0.7074 0.9416
11 Pt 0.2399 0.4798 0.4136
12 Pt 0.6754 0.3509 0.1603
13 Pt 0.5025 0.0050 0.8432
14 Pt 0.2907 0.5814 0.1892
15 Pt 0.3910 0.7821 0.3293
16 Pt 0.2124 0.4248 0.0395
17 Pt 0.0582 0.1164 0.1325
18 Pt 0.7665 0.5331 0.3017
19 Pt 0.0847 0.1693 0.5043
20 Pt 0.1179 0.2357 0.8749
21 Pt 0.0307 0.0614 0.7251
22 Pt 0.8295 0.6590 0.0721
23 Pt 0.4447 0.8893 0.1009
24 Pt 0.7345 0.4690 0.8990
25 Pt 0.8584 0.7168 0.4466
26 Pt 0.8872 0.7744 0.8121
27 Pt 0.7084 0.4168 0.5312
28 Pt 0.4725 0.9450 0.4750
29 Pt 0.2676 0.5352 0.7841
30 Pt 0.6212 0.2423 0.3851
31 Pt 0.9150 0.8300 0.2164
32 Pt 0.7982 0.5964 0.6708
33 Pt 0.6515 0.3030 0.7527
34 Pt 0.9732 0.9465 0.9710
```

## The U that matches a hybrid functional

A hybrid functional removes part of the same self-interaction error as a U does, with no parameter for each element. So one way to fix U is to ask at which value r²SCAN+U leaves the same moment on the open shell as HSE06 does. That moment measures how far the shell's electrons are shared with its neighbours. All these runs have the cell of 34 atoms, a 4×2×1 k-mesh and a cutoff of 500 eV, so that they can be compared directly. The U has Dudarev's form, in which it stands for U − J. Every run starts from the orbitals at U = 4 eV, directly or through its neighbours in U, and is restarted if it doesn't settle, sometimes from free atoms. The inputs shown are excerpts, and the cycles shown are the last start's last. HSE06 has PRECFOCK = Fast. In the tables of moments, ion 9 is Gd, ion 10 is Gd.

### r²SCAN+U at U = 0 eV

```
DAV:  21    -0.153659951405E+04   -0.39677E-04   -0.11798E-04  5096   0.362E-02    0.431E-01
DAV:  22    -0.153659950213E+04    0.11922E-04   -0.18881E-05  3664   0.236E-02
   1 F= -.15365995E+04 E0= -.15365434E+04  d E =-.112296E+00  mag=   -14.1622

 magnetization (x)
# of ion       s       p       d       f       tot
    9        0.028   0.336  -0.061  -6.764  -6.461
   10        0.028   0.336  -0.061  -6.765  -6.462
```

| Spin | Highest filled level (eV) | Lowest empty level (eV) |
| --- | --- | --- |
| 1 | 10.7316 | 10.7563 |
| 2 | 10.7273 | 10.7505 |

The number of filled bands differs between k-points. A band crosses the Fermi level on this mesh, so there is no gap.

### r²SCAN+U at U = 2 eV

```
DAV:  11    -0.153618290227E+04   -0.54640E-03   -0.17172E-04  6592   0.689E-02    0.265E+00
DAV:  12    -0.153618292164E+04   -0.19373E-04   -0.44892E-05  4216   0.361E-02
   1 F= -.15361829E+04 E0= -.15361272E+04  d E =-.111492E+00  mag=   -14.1568

 magnetization (x)
# of ion       s       p       d       f       tot
    9        0.027   0.332  -0.062  -6.801  -6.504
   10        0.028   0.332  -0.062  -6.802  -6.504
```

| Spin | Highest filled level (eV) | Lowest empty level (eV) |
| --- | --- | --- |
| 1 | 10.7236 | 10.7467 |
| 2 | 10.7187 | 10.7443 |

The number of filled bands differs between k-points. A band crosses the Fermi level on this mesh, so there is no gap.

### r²SCAN+U at U = 4 eV

```
ENCUT = 500
LASPH = True
LMAXMIX = 6
EDIFF = 3.4e-05
ISMEAR = 0
SIGMA = 0.1
ISPIN = 2
LDAU = True
LDAUTYPE = 2
LDAUL = -1 3 -1
LDAUU = 0 4 0
LDAUJ = 0 0 0
METAGGA = R2SCAN
ISTART = 0
ICHARG = 2
```

```
DAV:  22    -0.153582288562E+04    0.91913E-04   -0.76682E-04  9184   0.136E-01    0.214E-01
DAV:  23    -0.153582287066E+04    0.14965E-04   -0.22278E-04  7016   0.908E-02
   1 F= -.15358229E+04 E0= -.15357667E+04  d E =-.112404E+00  mag=   -14.1646

 magnetization (x)
# of ion       s       p       d       f       tot
    9        0.027   0.333  -0.062  -6.828  -6.531
   10        0.027   0.333  -0.063  -6.829  -6.531
```

| Spin | Highest filled level (eV) | Lowest empty level (eV) |
| --- | --- | --- |
| 1 | 10.7363 | 10.7591 |
| 2 | 10.7314 | 10.7542 |

The number of filled bands differs between k-points. A band crosses the Fermi level on this mesh, so there is no gap.

### r²SCAN+U at U = 6 eV

```
DAV:  11    -0.153551657527E+04   -0.29248E-03   -0.76359E-05  4704   0.446E-02    0.317E+00
DAV:  12    -0.153551657028E+04    0.49934E-05   -0.20909E-05  3960   0.247E-02
   1 F= -.15355166E+04 E0= -.15354608E+04  d E =-.111519E+00  mag=   -14.1680

 magnetization (x)
# of ion       s       p       d       f       tot
    9        0.027   0.328  -0.063  -6.850  -6.558
   10        0.027   0.328  -0.063  -6.850  -6.559
```

| Spin | Highest filled level (eV) | Lowest empty level (eV) |
| --- | --- | --- |
| 1 | 10.7259 | 10.7480 |
| 2 | 10.7197 | 10.7455 |

The number of filled bands differs between k-points. A band crosses the Fermi level on this mesh, so there is no gap.

### r²SCAN+U at U = 8 eV

```
DAV:  16    -0.153524635504E+04    0.57650E-03   -0.34063E-04  7528   0.508E-02    0.219E+00
DAV:  17    -0.153524633307E+04    0.21962E-04   -0.27376E-05  3888   0.317E-02
   1 F= -.15352463E+04 E0= -.15351904E+04  d E =-.111811E+00  mag=   -14.1623

 magnetization (x)
# of ion       s       p       d       f       tot
    9        0.026   0.325  -0.063  -6.869  -6.581
   10        0.026   0.325  -0.064  -6.869  -6.581
```

| Spin | Highest filled level (eV) | Lowest empty level (eV) |
| --- | --- | --- |
| 1 | 10.7297 | 10.7518 |
| 2 | 10.7240 | 10.7492 |

The number of filled bands differs between k-points. A band crosses the Fermi level on this mesh, so there is no gap.

### r²SCAN+U at U = 10 eV

```
DAV:  19    -0.153501219541E+04    0.28244E-03   -0.11105E-03  9314   0.797E-02    0.579E-01
DAV:  20    -0.153501221339E+04   -0.17979E-04   -0.30928E-04  7416   0.539E-02
   1 F= -.15350122E+04 E0= -.15349560E+04  d E =-.112426E+00  mag=   -14.1578

 magnetization (x)
# of ion       s       p       d       f       tot
    9        0.026   0.323  -0.064  -6.886  -6.601
   10        0.026   0.323  -0.064  -6.887  -6.601
```

| Spin | Highest filled level (eV) | Lowest empty level (eV) |
| --- | --- | --- |
| 1 | 10.7372 | 10.7594 |
| 2 | 10.7320 | 10.7554 |

The number of filled bands differs between k-points. A band crosses the Fermi level on this mesh, so there is no gap.

### HSE06

```
ENCUT = 500
LASPH = True
LMAXMIX = 6
EDIFF = 0.000136
ISMEAR = 0
SIGMA = 0.1
ISPIN = 2
GGA = PE
LHFCALC = True
HFSCREEN = 0.20787
PRECFOCK = Fast
ISTART = 1
ICHARG = 0
```

```
DAV:   4    -0.285720136652E+03   -0.21436E-03   -0.11370E-03  5865   0.177E-01    0.154E-01
DAV:   5    -0.285720159803E+03   -0.23151E-04   -0.99819E-04  8280   0.154E-01
   1 F= -.28572016E+03 E0= -.28568872E+03  d E =-.628704E-01  mag=   -14.2166

 magnetization (x)
# of ion       s       p       d       f       tot
    9       -0.009   0.049  -0.058  -6.809  -6.828
   10       -0.009   0.049  -0.058  -6.809  -6.828
```

| Spin | Highest filled level (eV) | Lowest empty level (eV) |
| --- | --- | --- |
| 1 | 10.5134 | 10.5270 |
| 2 | 10.4743 | 10.5664 |

The number of filled bands differs between k-points. A band crosses the Fermi level on this mesh, so there is no gap.

### Matching

Every run is a metal, so the gap fixes no U.

Gd's mean moment is 6.8090 μB in HSE06, and 6.8015 and 6.8285 at U = 2 and 4 eV. So U = 2 + 2 × (6.8090 − 6.8015) / (6.8285 − 6.8015) = 2.56 eV. Atom by atom the same working gives 2.59, 2.52, and those that match have a standard deviation of 0.04 eV. The moment changes by 0.0135 μB per eV there, so its last printed digit is worth 0.07 eV. In quadrature these give ± 0.08 eV, which is numerical only.

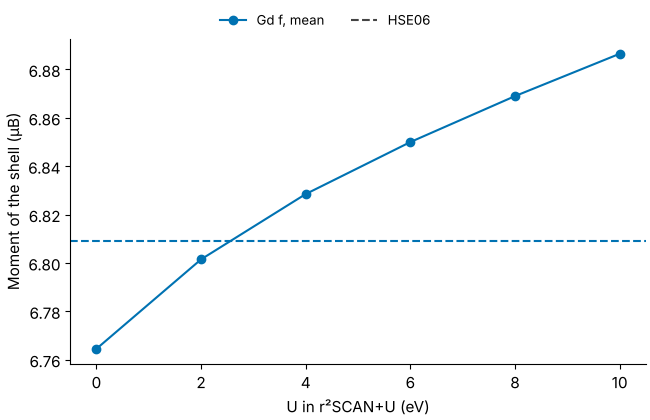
The open shell's moment in r²SCAN+U against U. The dashed lines are HSE06's values on the same cell and k-mesh.

## The U that is adopted

All of this crystal's polymorphs share one U for each element, so that their results can be compared. It was fixed on polymorph F1, and is rounded to 0.1 eV. Gd takes the U that matches HSE06's moment, as neither the gap nor a linear response had fixed this f shell's own U.

| Element | U (eV) | Fixed by |
| --- | --- | --- |
| Gd | 2.6 | HSE06's moment |

## Wall times of this state's runs

```
VASP, r²SCAN+U at U = 4 eV, begun from free atoms: 34 atoms, 4×2×1 k-mesh, 1123 s with any restarts, on 16 CPU cores (AMD EPYC)
VASP, r²SCAN+U at U = 2 eV, begun from another U's orbitals: 34 atoms, 4×2×1 k-mesh, 557 s with any restarts, on 16 CPU cores (AMD EPYC)
VASP, r²SCAN+U at U = 0 eV, begun from another U's orbitals: 34 atoms, 4×2×1 k-mesh, 877 s with any restarts, on 16 CPU cores (AMD EPYC)
VASP, r²SCAN+U at U = 6 eV, begun from another U's orbitals: 34 atoms, 4×2×1 k-mesh, 600 s with any restarts, on 16 CPU cores (AMD EPYC)
VASP, r²SCAN+U at U = 8 eV, begun from another U's orbitals: 34 atoms, 4×2×1 k-mesh, 714 s with any restarts, on 16 CPU cores (AMD EPYC)
VASP, r²SCAN+U at U = 10 eV, begun from another U's orbitals: 34 atoms, 4×2×1 k-mesh, 1014 s with any restarts, on 16 CPU cores (AMD EPYC)
VASP, HSE06, begun from r²SCAN+U's orbitals: 34 atoms, 4×2×1 k-mesh, 12173 s with any restarts, on 60 CPU cores (AMD EPYC)
```

## Limits

The open shells' moments start parallel. That need not be the lowest spin order, so gaps in another order or on another k-mesh will differ. There is no spin–orbit coupling, and the atoms are held where r²SCAN+rVV10 put them. The runs leave out rVV10. A U belongs to the projectors on which it acts, here those of VASP's Gd_h, and doesn't carry over to another code or another PAW file. Plain r²SCAN makes this state a metal. The moment on Gd changes by only 0.0135 μB per eV, so it fixes the Hubbard U poorly. The linear response of Gd (atom 9) in 34 atoms has no result, as its runs didn't finish.
